# Inelastic neutron scattering: Si3SnHgSe9, polymorph F3

The nominal charges in Si3SnHgSe9 are Si +4, Sn +4, Hg +2 and Se -2.

The phonons here are calculated in the learned interatomic potential that was used for the structure search.

A neutron that creates a phonon loses that phonon's energy, so the scattering at each momentum transfer Q maps the spectrum. For one mode of angular frequency ω and eigenvector e, the strength is |Σ b·exp(−Q·U·Q/2)·(Q·e)/√m|²·(n + 1)·ħ/(2ω). Σ runs over the primitive cell's N atoms, b is the natural element's coherent scattering length in pymatgen's table, U the atom's mean square displacement, m its mass and n the mode's occupation. The dynamical matrix is taken at Q with the atoms' positions in its phases, so e already holds the phase factor through which the atoms interfere. S(Q, E) is the sum of the strengths in an energy bin, averaged over the directions of Q, and divided by N and by the bin's width. Modes under 0.1 THz are left out.

Polymorph F3 is an ensemble of orderings, and the values are those of ordering F3-1 (P-1, 28 atoms) alone. It stands for 96% of the weight at 300 K, which is its own and that of any other orderings that weren't calculated and are assigned to it. It is periodic, so disorder among the sites isn't included.

## Polymorph F3

The phonons are the learned potential's, from a supercell of 1708 atoms. In each of 40 shells of Q, 0.25 1/Å thick, 100 vectors were drawn at random. The table gives S(Q, E) in thousandths of fm² per meV and atom, averaged over ranges of Q in 1/Å. Empty rows are skipped. Below the optical modes the scattering comes from few of the vectors, and is the least sure. Warming fills the low modes, but its thermal factor also weakens every one-phonon line, so the warm spectrum can lie under the cold one at high energies.

| Energy (meV) | 20 K, Q 0 to 2 | 20 K, Q 2 to 4 | 20 K, Q 4 to 6 | 20 K, Q 6 to 8 | 20 K, Q 8 to 10 | 300 K, Q 2 to 10 |
| --- | --- | --- | --- | --- | --- | --- |
| 0.0 to 1.6 | 1.5 | 36.1 | 135.9 | 198.6 | 334.6 | 762.6 |
| 1.6 to 3.3 | 7.3 | 111.2 | 251.2 | 508.2 | 714.6 | 1144.7 |
| 3.3 to 4.9 | 17.5 | 159.2 | 371.6 | 636.8 | 981.4 | 1121.1 |
| 4.9 to 6.6 | 13.1 | 120.7 | 285.0 | 506.6 | 770.6 | 748.9 |
| 6.6 to 8.2 | 11.8 | 94.8 | 235.7 | 423.6 | 656.3 | 504.1 |
| 8.2 to 9.8 | 7.8 | 62.4 | 156.0 | 281.4 | 431.0 | 302.6 |
| 9.8 to 11.5 | 6.8 | 56.7 | 147.4 | 257.6 | 403.4 | 245.2 |
| 11.5 to 13.1 | 2.9 | 28.8 | 66.8 | 121.1 | 186.3 | 106.6 |
| 13.1 to 14.8 | 2.5 | 28.0 | 71.4 | 125.0 | 195.8 | 104.4 |
| 14.8 to 16.4 | 2.5 | 30.0 | 68.3 | 128.6 | 214.5 | 103.7 |
| 16.4 to 18.0 | 1.6 | 18.5 | 42.6 | 80.5 | 126.8 | 59.9 |
| 18.0 to 19.7 | 1.1 | 12.4 | 30.4 | 55.2 | 83.3 | 39.9 |
| 19.7 to 21.3 | 0.7 | 8.5 | 21.3 | 38.2 | 60.6 | 26.2 |
| 21.3 to 22.9 | 0.4 | 4.2 | 10.8 | 18.6 | 29.2 | 12.0 |
| 22.9 to 24.6 | 1.3 | 9.5 | 24.8 | 45.6 | 67.1 | 24.3 |
| 24.6 to 26.2 | 2.3 | 12.7 | 33.8 | 62.5 | 96.2 | 32.6 |
| 26.2 to 27.9 | 2.1 | 12.0 | 35.2 | 66.3 | 93.2 | 34.8 |
| 27.9 to 29.5 | 0.6 | 2.7 | 7.6 | 14.0 | 22.1 | 7.1 |
| 29.5 to 31.1 | 4.3 | 18.8 | 51.9 | 98.2 | 147.9 | 47.2 |
| 31.1 to 32.8 | 1.2 | 4.4 | 11.8 | 24.1 | 38.8 | 10.6 |
| 44.3 to 45.9 | 0.9 | 3.5 | 10.9 | 18.2 | 28.9 | 8.7 |
| 45.9 to 47.5 | 0.4 | 1.7 | 5.1 | 9.9 | 12.0 | 4.2 |
| 47.5 to 49.2 | 0.4 | 1.4 | 4.6 | 8.1 | 11.5 | 3.6 |
| 49.2 to 50.8 | 0.3 | 1.6 | 5.1 | 9.3 | 13.0 | 4.0 |
| 50.8 to 52.5 | 0.6 | 2.7 | 8.5 | 14.3 | 19.8 | 6.4 |
| 52.5 to 54.1 | 0.7 | 2.9 | 9.1 | 17.4 | 23.2 | 7.1 |
| 54.1 to 55.7 | 0.8 | 3.1 | 9.7 | 19.6 | 25.7 | 8.1 |
| 55.7 to 57.4 | 0.6 | 3.1 | 8.2 | 16.5 | 20.7 | 6.6 |
| 57.4 to 59.0 | 0.6 | 2.5 | 7.3 | 13.3 | 18.7 | 5.7 |
| 59.0 to 60.7 | 0.7 | 2.6 | 7.9 | 15.2 | 20.4 | 6.2 |
| 62.3 to 63.9 | 0.4 | 1.1 | 3.9 | 6.4 | 9.6 | 2.9 |

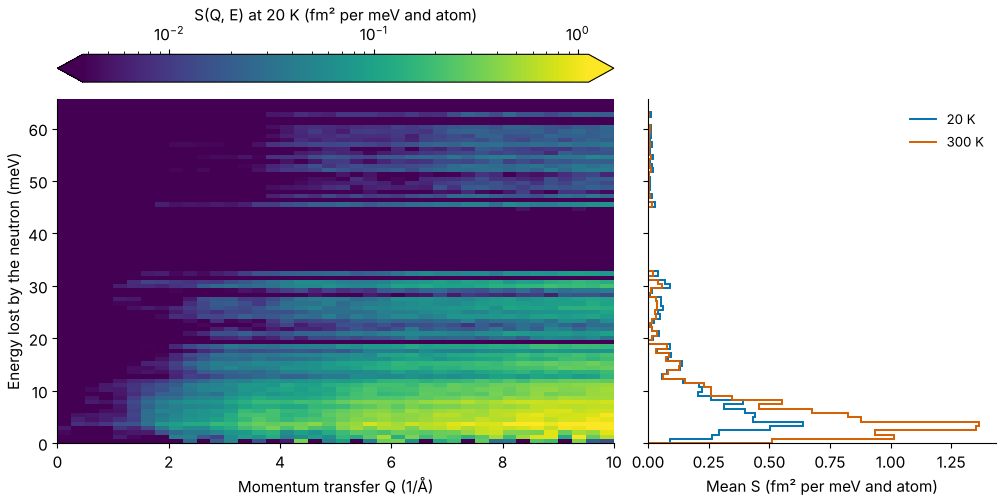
The coherent one-phonon scattering by a powder of F3 at 20 K (left, on a logarithmic scale), and its mean over Q from 2 to 10 1/Å at two temperatures (right). The speckle comes from sampling 100 vectors in each shell of Q.

These are the peaks of the mean spectrum at 20 K. A peak is a bin, 0.82 meV wide, that stands over three combined standard errors above the dip between it and any higher one. The search starts after the first bin that lies wholly above 0.1 THz, and at most the ten highest are listed.

| Energy (meV) | THz | S (fm² per meV and atom) | Standard error of S over ten batches of directions |
| --- | --- | --- | --- |
| 3.7 | 0.89 | 0.6402 | ±0.0132 |
| 7.8 | 1.88 | 0.3924 | ±0.0060 |
| 15.2 | 3.67 | 0.1395 | ±0.0029 |
| 16.8 | 4.06 | 0.0957 | ±0.0020 |
| 18.4 | 4.46 | 0.0906 | ±0.0024 |
| 20.9 | 5.05 | 0.0430 | ±0.0019 |
| 24.2 | 5.85 | 0.0503 | ±0.0008 |
| 25.8 | 6.24 | 0.0611 | ±0.0015 |
| 29.9 | 7.23 | 0.0890 | ±0.0023 |
| 32.4 | 7.83 | 0.0394 | ±0.0006 |

## Limits

The bars cover the sampling alone. Incoherent scattering, absorption, scattering by several phonons and the modes' widths are left out, as is which Q and E an instrument can reach. No separate long-range electric term is added to the phonons, so the splitting of longitudinal from transverse optical modes is missing at Γ and rough near it. Neutrons are strongly absorbed by natural Hg, and that absorption is left out.
